# Absorption with the atoms in motion: Ca3Sc2Cr2S3F18, polymorph F1

The nominal charges in Ca3Sc2Cr2S3F18 are Ca +2, Sc +3, Cr +6, S -2 and F -1.

## Absorption with the atoms in motion, of Ca3Sc2Cr2S3F18 in polymorph F1

Structure: F1-1 (P1), 56 atoms, which stands for 99% of the polymorph's weight at 300 K; these results are for that ordering alone
Spins: parallel (Cr↑, Cr↑, Cr↑, Cr↑), held fully ordered at every temperature; U − J: Cr 2.5 eV, from the calculation of the Hubbard U

Displacing a supercell's atoms lets light drive transitions that the static crystal forbids, by momentum or by symmetry, and it shifts and smears the allowed ones. So the independent-particle spectrum of the main supercell of 56 atoms, from the calculation of the gap against temperature, is compared at rest and as displaced for 300 K. Each is VASP's, in r²SCAN+rVV10+U at the held density, on a 4×2×2 mesh of 8 distinct wave vectors, with Gaussians of 0.1 eV. It is used up to 6.89 eV, within which the empty bands cover every transition. The density comes from one wave vector and the mesh need not have the crystal's symmetry, so directions that should be alike can differ a little.

### At rest

The least gap on the mesh is 2.8868 eV. VASP printed these diagonal components:

```
  frequency dependent IMAGINARY DIELECTRIC FUNCTION (independent particle, no local field effects) density-density
     E(ev)      X         Y         Z
    2.000000    0.000000    0.000000    0.000000
    2.100000    0.000000    0.000000    0.000000
    2.200000    0.000000    0.000000    0.000000
    2.300000    0.000000    0.000000    0.000000
    2.400000    0.000000    0.000000    0.000000
    2.500000    0.000000    0.000000    0.000000
    2.600000    0.000000    0.000000    0.000000
    2.700000    0.000002    0.000000    0.000000
    2.800000    0.000475    0.000014    0.000019
    2.900000    0.041455    0.000409    0.000628
    3.000000    0.935627    0.002077    0.006775
    3.100000    3.468015    0.004475    0.051623
    3.200000    1.946877    0.007664    0.125923
    3.300000    0.220940    0.008758    0.055356
    3.400000    0.101986    0.071253    0.055144
    3.500000    0.537956    0.196400    0.299679
    3.600000    1.490748    0.109234    0.590219
    3.700000    1.594870    0.088878    0.459512
    3.800000    1.219024    0.124234    0.749964
    3.900000    1.018232    0.186066    1.180068
    4.000000    0.787427    0.239153    0.743326
    4.100000    2.657560    0.240909    0.368918
    4.200000    3.093517    0.240863    0.585783
    4.300000    1.591034    0.249654    0.872249
    4.400000    1.264342    0.186214    0.896127
    4.500000    1.110415    0.232328    1.249999
    4.600000    1.052140    0.233254    1.051718
    4.700000    1.557755    0.204299    0.572660
    4.800000    2.013443    0.241432    0.627457
    4.900000    1.492676    0.274637    1.292749
    5.000000    1.041559    0.271013    2.352784
    5.100000    1.053061    0.247137    2.055627
    5.200000    0.920096    0.266730    1.190043
    5.300000    0.739965    0.282341    0.655713
    5.400000    0.395045    0.241376    0.661999
    5.500000    0.345355    0.253127    0.566657
    5.600000    0.527449    0.311851    0.643259
    5.700000    0.608161    0.392660    0.783870
    5.800000    0.596507    0.489025    0.665693
    5.900000    0.650576    0.392407    0.538633
    6.000000    0.877971    0.397747    0.533238
    6.100000    0.887834    0.383740    0.588045
    6.200000    0.661386    0.312401    0.834941
    6.300000    0.533453    0.343476    1.256560
    6.400000    0.560060    0.388887    1.895467
    6.500000    0.657595    0.452969    2.070661
    6.600000    0.692639    0.572757    1.525331
    6.700000    0.736321    0.804856    1.380748
    6.800000    0.744968    1.003829    1.574688
```

### At 300 K, pattern 1, forward

The least gap on the mesh is 2.0709 eV. VASP printed these diagonal components:

```
  frequency dependent IMAGINARY DIELECTRIC FUNCTION (independent particle, no local field effects) density-density
     E(ev)      X         Y         Z
    2.000000    0.000007    0.000016    0.000002
    2.100000    0.000345    0.000816    0.000098
    2.200000    0.002539    0.006237    0.000767
    2.300000    0.002946    0.007410    0.000922
    2.400000    0.001750    0.003932    0.000472
    2.500000    0.008096    0.010010    0.002074
    2.600000    0.121396    0.020671    0.027943
    2.700000    0.469311    0.061977    0.104100
    2.800000    0.306546    0.037887    0.070018
    2.900000    0.813940    0.025467    0.184101
    3.000000    2.290650    0.059880    0.493201
    3.100000    1.259430    0.051936    0.321796
    3.200000    0.561838    0.087241    0.676661
    3.300000    1.179146    0.139498    1.063819
    3.400000    1.223134    0.106616    0.716462
    3.500000    0.689202    0.067626    0.444847
    3.600000    1.529825    0.146531    0.581422
    3.700000    2.002350    0.181230    0.563161
    3.800000    1.537320    0.120291    0.512951
    3.900000    2.125628    0.145746    0.484211
    4.000000    2.180415    0.155368    0.570824
    4.100000    1.270272    0.108774    0.431595
    4.200000    1.207553    0.147994    0.555661
    4.300000    1.370471    0.250063    0.845115
    4.400000    1.776866    0.395110    0.905848
    4.500000    1.618016    0.486830    0.964227
    4.600000    0.946884    0.382933    0.958200
    4.700000    1.273505    0.360028    1.430792
    4.800000    1.829437    0.448630    1.901432
    4.900000    1.253651    0.353587    1.158170
    5.000000    0.950131    0.349588    0.903464
    5.100000    0.877294    0.373835    1.051678
    5.200000    0.862458    0.408827    1.257847
    5.300000    0.958132    0.432486    0.966356
    5.400000    0.593336    0.338416    0.531589
    5.500000    0.490511    0.324148    0.487988
    5.600000    0.564770    0.282958    0.525825
    5.700000    0.680136    0.328990    0.606767
    5.800000    0.741476    0.427943    0.586107
    5.900000    0.846865    0.539358    0.921972
    6.000000    1.098103    0.820178    1.456773
    6.100000    1.108170    1.052137    1.692570
    6.200000    0.864360    0.916068    1.771545
    6.300000    0.773077    0.886719    1.745231
    6.400000    0.804906    0.996551    1.703256
    6.500000    0.898626    0.906624    1.528637
    6.600000    0.955333    0.810476    1.405692
    6.700000    0.944493    0.871621    1.185296
    6.800000    1.010522    1.093798    1.292068
```

### At 300 K, pattern 1, reversed

The least gap on the mesh is 2.6076 eV. VASP printed these diagonal components:

```
  frequency dependent IMAGINARY DIELECTRIC FUNCTION (independent particle, no local field effects) density-density
     E(ev)      X         Y         Z
    2.000000    0.000000    0.000000    0.000000
    2.100000    0.000000    0.000000    0.000000
    2.200000    0.000000    0.000000    0.000000
    2.300000    0.000030    0.000001    0.000000
    2.400000    0.005305    0.000115    0.000003
    2.500000    0.128733    0.002790    0.000084
    2.600000    0.490321    0.009668    0.000300
    2.700000    1.666118    0.014516    0.000731
    2.800000    4.541280    0.033469    0.002780
    2.900000    2.039221    0.024456    0.004015
    3.000000    0.176958    0.027641    0.003938
    3.100000    0.038468    0.066072    0.014947
    3.200000    0.045248    0.105301    0.048195
    3.300000    0.070067    0.108258    0.087686
    3.400000    0.143252    0.071832    0.068954
    3.500000    0.697847    0.143890    0.153516
    3.600000    1.068789    0.216083    0.280654
    3.700000    0.459152    0.079302    0.306903
    3.800000    0.737194    0.076973    0.591911
    3.900000    1.434232    0.084127    0.572150
    4.000000    2.764506    0.150258    0.659077
    4.100000    2.675250    0.245126    0.998567
    4.200000    1.457142    0.229351    1.295511
    4.300000    1.332237    0.313419    1.433015
    4.400000    0.859122    0.293479    0.952552
    4.500000    0.908715    0.302205    0.946260
    4.600000    1.478910    0.286728    1.450305
    4.700000    1.419773    0.165717    1.070622
    4.800000    1.361509    0.126265    0.705876
    4.900000    1.201154    0.167921    1.267016
    5.000000    0.911985    0.289298    2.083570
    5.100000    0.604536    0.252185    1.511396
    5.200000    0.420705    0.204362    0.835400
    5.300000    0.519537    0.301185    1.022496
    5.400000    0.558322    0.331439    1.213138
    5.500000    0.495407    0.232974    0.812912
    5.600000    0.573198    0.287075    0.797777
    5.700000    0.721938    0.361453    0.779880
    5.800000    0.835535    0.299104    0.591293
    5.900000    0.834703    0.390939    0.448258
    6.000000    0.851738    0.754687    0.507165
    6.100000    0.922732    0.827853    0.707913
    6.200000    0.875230    0.531176    0.896038
    6.300000    0.828046    0.433155    0.869363
    6.400000    0.752266    0.489633    1.353479
    6.500000    0.753987    0.584420    2.101015
    6.600000    0.722504    0.727366    1.608325
    6.700000    0.767779    0.924557    1.393792
    6.800000    0.878549    1.064415    1.607678
```

### At 300 K, pattern 2, forward

The least gap on the mesh is 2.3552 eV. VASP printed these diagonal components:

```
  frequency dependent IMAGINARY DIELECTRIC FUNCTION (independent particle, no local field effects) density-density
     E(ev)      X         Y         Z
    2.000000    0.000000    0.000000    0.000000
    2.100000    0.000000    0.000001    0.000000
    2.200000    0.000004    0.000071    0.000003
    2.300000    0.000097    0.001030    0.000057
    2.400000    0.000791    0.002430    0.000329
    2.500000    0.001592    0.001604    0.000532
    2.600000    0.001733    0.001144    0.000420
    2.700000    0.003522    0.002135    0.000663
    2.800000    0.006942    0.003560    0.001178
    2.900000    0.063526    0.006522    0.010061
    3.000000    0.696364    0.028126    0.082603
    3.100000    2.278224    0.044784    0.156434
    3.200000    2.433891    0.031356    0.143421
    3.300000    1.809934    0.060875    0.446042
    3.400000    2.058924    0.082803    0.761393
    3.500000    1.517416    0.064691    0.565445
    3.600000    1.478774    0.124347    0.535904
    3.700000    0.898373    0.120579    0.331589
    3.800000    0.488588    0.081723    0.173654
    3.900000    0.788940    0.132678    0.275700
    4.000000    1.335410    0.170705    0.537958
    4.100000    2.722878    0.143482    0.723648
    4.200000    2.172167    0.151054    0.595984
    4.300000    0.843125    0.276458    0.708069
    4.400000    0.458731    0.222090    0.585533
    4.500000    0.626428    0.143855    0.684973
    4.600000    1.050737    0.218325    0.894461
    4.700000    1.693225    0.219686    0.776024
    4.800000    1.671392    0.235388    1.122865
    4.900000    1.405908    0.365388    1.906687
    5.000000    1.153085    0.376518    1.521995
    5.100000    0.841394    0.320748    0.930402
    5.200000    0.673692    0.195412    0.648416
    5.300000    1.004017    0.201038    0.949662
    5.400000    1.175256    0.224041    1.143501
    5.500000    0.964269    0.282719    0.976941
    5.600000    0.726778    0.331072    0.892007
    5.700000    0.505825    0.432197    0.591541
    5.800000    0.559025    0.609111    0.541290
    5.900000    0.666485    0.592913    0.848204
    6.000000    0.568876    0.443151    0.776912
    6.100000    0.515919    0.429687    0.737318
    6.200000    0.601698    0.478595    0.752512
    6.300000    0.856102    0.526432    0.919370
    6.400000    1.034825    0.634305    1.104934
    6.500000    0.975119    0.760242    1.336134
    6.600000    0.881280    0.817916    1.441638
    6.700000    0.925081    0.863265    1.607712
    6.800000    1.127310    1.003521    2.005923
```

### At 300 K, pattern 2, reversed

The least gap on the mesh is 2.7513 eV. VASP printed these diagonal components:

```
  frequency dependent IMAGINARY DIELECTRIC FUNCTION (independent particle, no local field effects) density-density
     E(ev)      X         Y         Z
    2.000000    0.000000    0.000000    0.000000
    2.100000    0.000000    0.000000    0.000000
    2.200000    0.000000    0.000000    0.000000
    2.300000    0.000000    0.000000    0.000000
    2.400000    0.000008    0.000000    0.000000
    2.500000    0.003588    0.000023    0.000010
    2.600000    0.232935    0.001472    0.000644
    2.700000    2.108709    0.013112    0.005802
    2.800000    2.675007    0.016948    0.007867
    2.900000    0.741069    0.024605    0.018443
    3.000000    1.177766    0.140871    0.085425
    3.100000    0.931179    0.217976    0.097055
    3.200000    0.245031    0.079889    0.072819
    3.300000    0.492447    0.081655    0.153479
    3.400000    0.623706    0.104233    0.294441
    3.500000    0.827672    0.139148    1.025491
    3.600000    2.117329    0.175508    1.396046
    3.700000    1.721864    0.239723    0.740334
    3.800000    1.989865    0.330068    1.038376
    3.900000    2.815157    0.332635    1.017305
    4.000000    2.123618    0.355863    0.702070
    4.100000    1.605090    0.338993    0.768310
    4.200000    2.097296    0.387629    1.143066
    4.300000    1.439106    0.234832    1.105627
    4.400000    0.777096    0.163145    0.769187
    4.500000    0.921077    0.142254    0.500777
    4.600000    1.104469    0.186491    0.809916
    4.700000    1.009755    0.325586    1.653886
    4.800000    1.035477    0.411419    2.073944
    4.900000    0.777684    0.267508    1.305911
    5.000000    0.718232    0.268595    0.900232
    5.100000    0.830159    0.313367    1.417546
    5.200000    0.532993    0.294826    1.334734
    5.300000    0.443684    0.354905    1.017981
    5.400000    0.671708    0.450816    1.033446
    5.500000    0.783478    0.488576    0.980553
    5.600000    0.894892    0.503592    0.896235
    5.700000    0.881225    0.403258    0.715290
    5.800000    0.826602    0.421480    0.617812
    5.900000    0.915262    0.440941    0.663783
    6.000000    0.787697    0.354824    0.781250
    6.100000    0.616412    0.370573    1.203344
    6.200000    0.620299    0.424779    1.454754
    6.300000    0.638318    0.460802    1.343077
    6.400000    0.739869    0.566349    1.381918
    6.500000    0.835756    0.667177    1.378776
    6.600000    0.872924    0.810918    1.386280
    6.700000    0.892724    0.979320    1.536177
    6.800000    0.893153    1.063969    1.551250
```

### The onset and the weight

VASP's data file has the same curves more finely. Averaged over the three directions, over steps of 0.02 eV, and over each pair of arrangements, they are:

```
E (eV), at rest, pattern 1, pattern 2
2.08 0.0000 0.0001 0.0000
2.10 0.0000 0.0002 0.0000
2.12 0.0000 0.0004 0.0000
2.14 0.0000 0.0006 0.0000
2.16 0.0000 0.0009 0.0000
2.18 0.0000 0.0012 0.0000
2.20 0.0000 0.0016 0.0000
2.22 0.0000 0.0019 0.0000
2.24 0.0000 0.0021 0.0000
2.26 0.0000 0.0022 0.0001
2.28 0.0000 0.0021 0.0001
2.30 0.0000 0.0019 0.0002
2.32 0.0000 0.0016 0.0003
2.34 0.0000 0.0014 0.0004
2.36 0.0000 0.0012 0.0004
2.38 0.0000 0.0014 0.0005
2.40 0.0000 0.0020 0.0006
2.42 0.0000 0.0033 0.0006
2.44 0.0000 0.0058 0.0007
2.46 0.0000 0.0099 0.0007
2.48 0.0000 0.0163 0.0009
2.50 0.0000 0.0255 0.0013
2.52 0.0000 0.0376 0.0023
2.54 0.0000 0.0525 0.0048
2.56 0.0000 0.0699 0.0102
2.58 0.0000 0.0895 0.0210
2.60 0.0000 0.1120 0.0405
2.62 0.0000 0.1397 0.0729
2.64 0.0000 0.1764 0.1216
2.66 0.0000 0.2273 0.1878
2.68 0.0000 0.2969 0.2685
2.70 0.0000 0.3873 0.3552
2.72 0.0000 0.4948 0.4348
2.74 0.0000 0.6095 0.4925
2.76 0.0000 0.7152 0.5162
2.78 0.0001 0.7934 0.5008
2.80 0.0002 0.8288 0.4504
2.82 0.0005 0.8150 0.3768
2.84 0.0012 0.7579 0.2959
2.86 0.0029 0.6745 0.2234
2.88 0.0066 0.5873 0.1711
2.90 0.0146 0.5172 0.1459
2.92 0.0307 0.4767 0.1493
2.94 0.0607 0.4673 0.1792
2.96 0.1128 0.4795 0.2304
2.98 0.1960 0.4980 0.2961
3.00 0.3174 0.5074 0.3685
3.02 0.4780 0.4969 0.4400
3.04 0.6688 0.4635 0.5044
3.06 0.8685 0.4117 0.5574
3.08 1.0463 0.3511 0.5964
3.10 1.1696 0.2929 0.6199
3.12 1.2141 0.2468 0.6265
3.14 1.1715 0.2192 0.6156
3.16 1.0528 0.2125 0.5878
3.18 0.8832 0.2257 0.5472
3.20 0.6941 0.2547 0.5014
3.22 0.5131 0.2941 0.4613
3.24 0.3587 0.3375 0.4376
3.26 0.2389 0.3794 0.4378
3.28 0.1531 0.4149 0.4632
3.30 0.0965 0.4407 0.5079
3.32 0.0628 0.4544 0.5609
3.34 0.0467 0.4549 0.6092
3.36 0.0448 0.4424 0.6428
3.38 0.0551 0.4188 0.6569
3.40 0.0768 0.3883 0.6536
3.42 0.1097 0.3574 0.6408
3.44 0.1535 0.3336 0.6291
3.46 0.2078 0.3245 0.6292
3.48 0.2719 0.3353 0.6490
3.50 0.3452 0.3673 0.6912
3.52 0.4258 0.4176 0.7529
3.54 0.5107 0.4788 0.8250
3.56 0.5946 0.5416 0.8945
3.58 0.6698 0.5965 0.9466
3.60 0.7286 0.6360 0.9690
3.62 0.7649 0.6566 0.9553
3.64 0.7770 0.6586 0.9072
3.66 0.7677 0.6456 0.8343
3.68 0.7441 0.6235 0.7518
3.70 0.7146 0.5989 0.6768
3.72 0.6872 0.5782 0.6233
3.74 0.6687 0.5660 0.5993
3.76 0.6636 0.5651 0.6057
3.78 0.6739 0.5758 0.6369
3.80 0.6983 0.5966 0.6841
3.82 0.7320 0.6255 0.7376
3.84 0.7669 0.6609 0.7894
3.86 0.7936 0.7027 0.8345
3.88 0.8040 0.7515 0.8695
3.90 0.7934 0.8081 0.8930
3.92 0.7620 0.8710 0.9041
3.94 0.7148 0.9361 0.9035
3.96 0.6615 0.9969 0.8941
3.98 0.6156 1.0464 0.8810
4.00 0.5923 1.0788 0.8717
4.02 0.6061 1.0908 0.8737
4.04 0.6671 1.0817 0.8931
4.06 0.7765 1.0532 0.9321
4.08 0.9243 1.0090 0.9874
4.10 1.0883 0.9548 1.0501
4.12 1.2388 0.8990 1.1076
4.14 1.3468 0.8509 1.1466
4.16 1.3930 0.8190 1.1575
4.18 1.3746 0.8077 1.1372
4.20 1.3050 0.8165 1.0901
4.22 1.2079 0.8395 1.0261
4.24 1.1078 0.8684 0.9561
4.26 1.0213 0.8952 0.8882
4.28 0.9545 0.9144 0.8259
4.30 0.9050 0.9234 0.7680
4.32 0.8666 0.9225 0.7114
4.34 0.8348 0.9134 0.6541
4.36 0.8087 0.8984 0.5967
4.38 0.7904 0.8808 0.5426
4.40 0.7830 0.8641 0.4968
4.42 0.7877 0.8517 0.4646
4.44 0.8029 0.8461 0.4495
4.46 0.8246 0.8483 0.4525
4.48 0.8467 0.8574 0.4719
4.50 0.8636 0.8711 0.5037
4.52 0.8701 0.8865 0.5431
4.54 0.8633 0.9007 0.5856
4.56 0.8431 0.9111 0.6281
4.58 0.8129 0.9166 0.6696
4.60 0.7793 0.9171 0.7108
4.62 0.7502 0.9145 0.7534
4.64 0.7328 0.9126 0.7989
4.66 0.7319 0.9162 0.8471
4.68 0.7482 0.9294 0.8971
4.70 0.7788 0.9540 0.9461
4.72 0.8186 0.9873 0.9913
4.74 0.8614 1.0228 1.0300
4.76 0.9017 1.0517 1.0601
4.78 0.9353 1.0659 1.0806
4.80 0.9602 1.0610 1.0911
4.82 0.9765 1.0377 1.0917
4.84 0.9861 1.0016 1.0827
4.86 0.9932 0.9613 1.0646
4.88 1.0030 0.9257 1.0381
4.90 1.0208 0.9011 1.0045
4.92 1.0499 0.8901 0.9657
4.94 1.0904 0.8912 0.9246
4.96 1.1378 0.8997 0.8847
4.98 1.1843 0.9094 0.8501
5.00 1.2207 0.9140 0.8237
5.02 1.2397 0.9088 0.8068
5.04 1.2375 0.8910 0.7980
5.06 1.2143 0.8610 0.7933
5.08 1.1730 0.8219 0.7873
5.10 1.1181 0.7786 0.7750
5.12 1.0543 0.7369 0.7531
5.14 0.9864 0.7021 0.7218
5.16 0.9181 0.6780 0.6842
5.18 0.8529 0.6661 0.6461
5.20 0.7926 0.6655 0.6141
5.22 0.7380 0.6732 0.5938
5.24 0.6883 0.6848 0.5889
5.26 0.6424 0.6956 0.6004
5.28 0.5994 0.7013 0.6263
5.30 0.5596 0.6995 0.6621
5.32 0.5238 0.6896 0.7016
5.34 0.4932 0.6725 0.7378
5.36 0.4683 0.6498 0.7651
5.38 0.4487 0.6232 0.7800
5.40 0.4329 0.5943 0.7825
5.42 0.4196 0.5646 0.7759
5.44 0.4077 0.5358 0.7651
5.46 0.3974 0.5098 0.7549
5.48 0.3904 0.4888 0.7485
5.50 0.3889 0.4745 0.7462
5.52 0.3949 0.4678 0.7460
5.54 0.4096 0.4688 0.7445
5.56 0.4326 0.4764 0.7384
5.58 0.4618 0.4892 0.7260
5.60 0.4941 0.5054 0.7071
5.62 0.5256 0.5231 0.6833
5.64 0.5528 0.5409 0.6570
5.66 0.5736 0.5570 0.6309
5.68 0.5872 0.5703 0.6075
5.70 0.5946 0.5796 0.5886
5.72 0.5976 0.5846 0.5756
5.74 0.5975 0.5856 0.5695
5.76 0.5953 0.5840 0.5709
5.78 0.5909 0.5815 0.5800
5.80 0.5835 0.5805 0.5962
5.82 0.5729 0.5831 0.6180
5.84 0.5595 0.5915 0.6420
5.86 0.5455 0.6072 0.6643
5.88 0.5338 0.6314 0.6804
5.90 0.5277 0.6642 0.6873
5.92 0.5296 0.7053 0.6837
5.94 0.5402 0.7532 0.6712
5.96 0.5582 0.8060 0.6534
5.98 0.5804 0.8608 0.6346
6.00 0.6027 0.9145 0.6192
6.02 0.6210 0.9632 0.6102
6.04 0.6321 1.0035 0.6090
6.06 0.6347 1.0323 0.6155
6.08 0.6297 1.0481 0.6285
6.10 0.6198 1.0512 0.6456
6.12 0.6087 1.0440 0.6644
6.14 0.5999 1.0297 0.6826
6.16 0.5956 1.0119 0.6984
6.18 0.5968 0.9934 0.7114
6.20 0.6032 0.9758 0.7221
6.22 0.6144 0.9599 0.7319
6.24 0.6304 0.9459 0.7425
6.26 0.6515 0.9343 0.7554
6.28 0.6784 0.9261 0.7715
6.30 0.7116 0.9230 0.7909
6.32 0.7508 0.9267 0.8130
6.34 0.7956 0.9385 0.8370
6.36 0.8447 0.9583 0.8618
6.38 0.8964 0.9852 0.8866
6.40 0.9479 1.0168 0.9103
6.42 0.9953 1.0497 0.9322
6.44 1.0338 1.0805 0.9516
6.46 1.0590 1.1057 0.9681
6.48 1.0676 1.1222 0.9815
6.50 1.0595 1.1282 0.9921
6.52 1.0374 1.1233 1.0005
6.54 1.0071 1.1089 1.0080
6.56 0.9752 1.0875 1.0155
6.58 0.9484 1.0627 1.0243
6.60 0.9309 1.0385 1.0353
6.62 0.9243 1.0182 1.0491
6.64 0.9275 1.0045 1.0659
6.66 0.9384 0.9990 1.0857
6.68 0.9545 1.0025 1.1086
6.70 0.9741 1.0151 1.1342
6.72 0.9965 1.0358 1.1622
6.74 1.0212 1.0629 1.1917
6.76 1.0481 1.0941 1.2215
6.78 1.0771 1.1265 1.2496
6.80 1.1079 1.1576 1.2738
6.82 1.1404 1.1850 1.2919
6.84 1.1738 1.2073 1.3026
6.86 1.2069 1.2241 1.3057
```

Each is summed from zero, a row standing for 0.01 eV on either side, and the table gives the photon energy by which the area reaches each value. Areas are used since the mesh leaves spikes in the curve itself.

| Area under ε₂ from zero (eV) | Reached at rest by (eV) | At 300 K, pattern 1 (eV) | At 300 K, pattern 2 (eV) | Shift (meV) |
| --- | --- | --- | --- | --- |
| 0.01 | 2.995 | 2.618 | 2.672 | −350 ± 27 |
| 0.03 | 3.038 | 2.701 | 2.729 | −323 ± 14 |
| 0.1 | 3.110 | 2.807 | 2.947 | −233 ± 70 |
| 0.3 | 3.592 | 3.266 | 3.350 | −284 ± 42 |
| 1 | 4.409 | 4.292 | 4.195 | −165 ± 48 |

The area in each window, in eV, shows how the motion changes the absorption there.

| Window (eV) | At rest | At 300 K |
| --- | --- | --- |
| 2.0 to 2.5 | 0.0000 | 0.0008 ± 0.0006 |
| 2.5 to 3.0 | 0.0117 | 0.1630 ± 0.0484 |
| 3.0 to 3.5 | 0.2394 | 0.2309 ± 0.0512 |
| 3.5 to 4.0 | 0.3440 | 0.3701 ± 0.0329 |
| 4.0 to 4.5 | 0.4798 | 0.4305 ± 0.0231 |
| 4.5 to 5.0 | 0.4574 | 0.4586 ± 0.0145 |
| 5.0 to 5.5 | 0.3720 | 0.3523 ± 0.0086 |
| 5.5 to 6.0 | 0.2687 | 0.3133 ± 0.0135 |
| 6.0 to 6.5 | 0.3730 | 0.4437 ± 0.0572 |

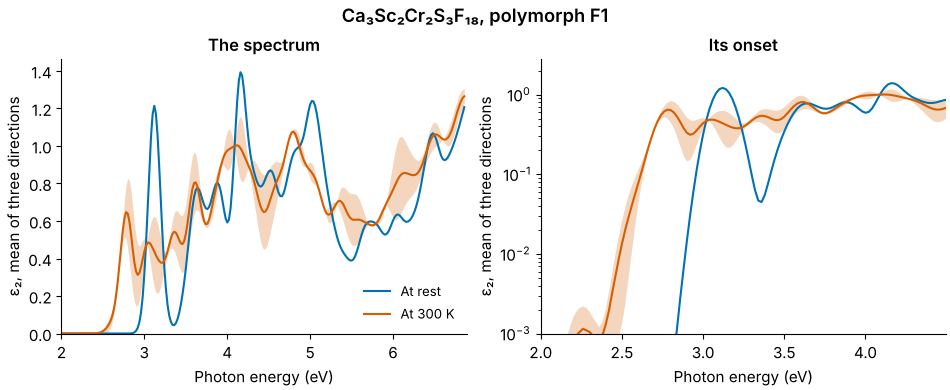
The imaginary part of the permittivity in a supercell of 56 atoms, at rest and displaced as at 300 K, on a linear and a logarithmic scale. The shading spans the two pairs of arrangements. Both curves have the same Gaussian smearing of 0.1 eV.

### Limits

The mesh's least gap at rest is 2.89 eV, against 2.79 eV at the wave vectors where the gap's shift is followed. A mesh this coarse can leave false peaks in either curve, and no finer one was tried.

The smallest areas can follow the smearing's tail and each arrangement's outermost levels, whose least gaps on the mesh are 2.07, 2.61, 2.36 and 2.75 eV. Those depend on the supercell's size, so these shifts aren't the gap's.

Electrons and holes don't interact, the gap is that of r²SCAN+rVV10+U, and spin–orbit coupling, thermal expansion and polar waves longer than the supercell are left out.

The bars are half the difference between two pairs of arrangements, and at least one in the last digit. They cover sampling alone, and two pairs can agree by chance.

The displacements are those of PET-MAD's harmonic phonons, and DFT's restoring work on them is 1.09 times the harmonic one.

### Wall time and hardware

VASP, r²SCAN+rVV10+U with spin, self-consistent density and optical spectrum of a supercell of 56 atoms: 19 min of wall time in one run, on 60 virtual x86-64 CPUs of shared hosts, with one rank on each or on every other one
VASP, r²SCAN+rVV10+U with spin, self-consistent density and optical spectrum of a supercell of 56 atoms: a median of 25 min of wall time each (21 to 27 over 4 runs, to the nearest minute), on 16 virtual x86-64 CPUs of shared hosts
